# Raman spectra of a single crystal: Na13Li5Cu4Ag2Cl24, polymorph F3

The nominal charges in Na13Li5Cu4Ag2Cl24 are Na +1, Li +1, Cu +1, Ag +1 and Cl -1.

The state of this polymorph that was run is F3-3.

The modes are from r²SCAN+rVV10, and the response to a field from r²SCAN, in our DFT code.

A single crystal shows a mode's Raman tensor entry by entry. With the laser polarised along i and the analyser along j, a line's area goes as the square of the entry ij, summed over a degenerate mode's partners, times (ν₀ − ν)⁴ (n + 1)/ν, as in a powder. The tensors are those calculated for the Raman spectrum, in the Cartesian axes of the relaxed cell, and are printed in its log.

The largest area is that of the mode at 40 cm⁻¹ (A) in the geometry yy, where the squared entry is 0.1324 Å⁴/amu. With that as 100, at 532 nm and 300 K, the areas are:

| cm⁻¹ | Symmetry | xx | yy | zz | yz | xz | xy |
| --- | --- | --- | --- | --- | --- | --- | --- |
| 31.1 | A | 16.1 | 0.0 | 3.2 | 0.0 | 13.0 | 0.6 |
| 36.5 | A | 0.5 | 1.7 | 5.9 | 9.7 | 1.3 | 4.9 |
| 39.5 | A | 10.2 | 100.0 | 0.0 | 5.4 | 1.1 | 6.1 |
| 43.3 | A | 3.0 | 0.0 | 0.1 | 1.8 | 2.4 | 2.3 |
| 45.4 | A | 0.4 | 2.3 | 23.9 | 10.5 | 5.0 | 3.8 |
| 47.0 | A | 6.6 | 7.9 | 0.0 | 0.5 | 1.1 | 19.5 |
| 48.2 | A | 1.1 | 0.6 | 5.9 | 1.8 | 0.5 | 0.0 |
| 50.3 | A | 0.9 | 0.1 | 2.4 | 0.6 | 0.7 | 0.0 |
| 53.9 | A | 0.3 | 0.0 | 0.1 | 0.3 | 0.3 | 0.4 |
| 55.5 | A | 9.0 | 4.6 | 23.3 | 0.5 | 0.8 | 0.0 |
| 56.5 | A | 4.6 | 0.3 | 0.5 | 0.0 | 0.3 | 0.1 |
| 61.6 | A | 0.0 | 0.2 | 1.7 | 0.1 | 0.1 | 1.0 |
| 62.8 | A | 0.0 | 3.2 | 1.8 | 0.5 | 1.3 | 5.2 |
| 64.1 | A | 1.5 | 0.1 | 5.7 | 1.0 | 1.9 | 0.0 |
| 64.9 | A | 0.8 | 2.9 | 3.0 | 0.5 | 0.2 | 0.0 |
| 66.2 | A | 0.3 | 7.5 | 1.6 | 0.0 | 0.0 | 0.4 |
| 68.2 | A | 0.1 | 2.2 | 0.3 | 0.1 | 0.8 | 1.2 |
| 73.9 | A | 0.0 | 0.4 | 0.1 | 0.0 | 0.2 | 0.1 |
| 74.8 | A | 0.1 | 0.0 | 5.5 | 1.1 | 0.3 | 0.5 |
| 76.9 | A | 0.4 | 0.8 | 1.9 | 0.4 | 0.0 | 0.0 |
| 78.9 | A | 0.0 | 2.9 | 1.1 | 0.0 | 0.3 | 4.4 |
| 80.9 | A | 1.7 | 0.4 | 0.1 | 0.0 | 2.8 | 3.8 |
| 83.1 | A | 1.8 | 0.0 | 1.1 | 0.2 | 0.4 | 0.2 |
| 84.6 | A | 0.1 | 0.0 | 3.0 | 5.7 | 3.4 | 4.4 |
| 86.1 | A | 3.7 | 0.0 | 2.6 | 0.6 | 1.9 | 1.4 |
| 90.6 | A | 0.0 | 0.3 | 1.3 | 0.1 | 3.0 | 0.2 |
| 92.8 | A | 0.1 | 1.2 | 1.2 | 1.6 | 0.0 | 0.3 |
| 93.6 | A | 0.9 | 0.0 | 1.5 | 0.2 | 1.5 | 1.1 |
| 93.9 | A | 4.3 | 2.5 | 1.3 | 0.3 | 0.0 | 5.1 |
| 95.8 | A | 0.0 | 0.5 | 0.3 | 0.0 | 0.7 | 0.5 |
| 96.3 | A | 1.2 | 3.9 | 0.0 | 0.4 | 0.6 | 0.0 |
| 97.7 | A | 0.5 | 0.0 | 0.0 | 2.1 | 4.1 | 2.9 |
| 101.6 | A | 2.6 | 0.0 | 0.8 | 2.1 | 1.3 | 0.7 |
| 101.8 | A | 0.0 | 4.0 | 1.1 | 0.1 | 0.2 | 0.0 |
| 103.4 | A | 0.1 | 0.8 | 2.3 | 0.1 | 0.3 | 0.0 |
| 104.7 | A | 0.0 | 0.2 | 1.0 | 0.5 | 0.6 | 4.3 |
| 106.2 | A | 0.0 | 0.5 | 0.1 | 0.5 | 0.0 | 0.0 |
| 107.0 | A | 1.9 | 0.1 | 0.0 | 1.1 | 0.0 | 0.3 |
| 110.1 | A | 1.1 | 0.0 | 2.8 | 0.8 | 0.4 | 0.6 |
| 110.5 | A | 1.3 | 0.0 | 0.0 | 0.6 | 0.4 | 0.2 |
| 112.3 | A | 0.0 | 0.9 | 0.3 | 0.1 | 1.9 | 2.5 |
| 114.3 | A | 0.9 | 1.8 | 0.3 | 1.8 | 0.0 | 0.0 |
| 114.7 | A | 1.8 | 0.4 | 0.2 | 3.6 | 0.5 | 1.1 |
| 116.4 | A | 1.1 | 2.2 | 0.3 | 0.1 | 0.0 | 0.3 |
| 117.4 | A | 0.0 | 0.2 | 1.4 | 1.1 | 0.3 | 0.1 |
| 121.4 | A | 0.7 | 2.4 | 4.4 | 0.6 | 1.4 | 0.6 |
| 123.0 | A | 0.5 | 0.1 | 2.0 | 0.1 | 2.5 | 0.1 |
| 125.0 | A | 1.8 | 0.7 | 0.2 | 0.4 | 0.0 | 0.3 |
| 125.7 | A | 0.6 | 1.2 | 0.6 | 0.2 | 0.2 | 0.0 |
| 127.5 | A | 2.6 | 0.1 | 2.0 | 0.4 | 0.0 | 0.8 |
| 127.8 | A | 0.1 | 0.6 | 3.8 | 0.2 | 0.3 | 0.4 |
| 129.4 | A | 0.1 | 0.2 | 1.4 | 0.3 | 0.2 | 0.4 |
| 130.3 | A | 0.0 | 0.1 | 0.0 | 0.1 | 4.7 | 0.1 |
| 131.6 | A | 0.4 | 2.6 | 5.8 | 0.2 | 0.0 | 0.1 |
| 133.2 | A | 1.2 | 0.5 | 2.4 | 0.8 | 0.4 | 0.0 |
| 133.8 | A | 0.1 | 0.8 | 0.2 | 0.0 | 0.4 | 1.4 |
| 134.5 | A | 0.7 | 0.3 | 0.0 | 0.5 | 1.1 | 0.1 |
| 136.9 | A | 0.0 | 3.6 | 0.3 | 0.1 | 0.3 | 0.1 |
| 138.7 | A | 0.2 | 3.5 | 0.1 | 1.2 | 0.0 | 1.2 |
| 140.9 | A | 0.2 | 0.1 | 1.8 | 1.9 | 0.1 | 0.1 |
| 142.1 | A | 0.1 | 0.0 | 0.7 | 0.1 | 0.2 | 0.0 |
| 143.4 | A | 0.3 | 3.9 | 3.5 | 0.4 | 0.0 | 1.7 |
| 144.1 | A | 0.1 | 0.0 | 0.1 | 0.0 | 0.3 | 0.1 |
| 145.2 | A | 0.7 | 3.9 | 0.4 | 0.1 | 0.0 | 0.0 |
| 148.1 | A | 0.1 | 0.4 | 0.4 | 0.0 | 0.0 | 0.8 |
| 150.3 | A | 0.5 | 1.6 | 0.3 | 0.0 | 0.3 | 0.1 |
| 150.9 | A | 0.0 | 0.3 | 1.0 | 0.0 | 0.1 | 0.1 |
| 151.5 | A | 1.2 | 0.8 | 0.2 | 0.4 | 0.0 | 0.0 |
| 153.8 | A | 0.1 | 0.2 | 0.1 | 0.4 | 0.0 | 0.0 |
| 155.0 | A | 0.0 | 1.2 | 0.1 | 1.4 | 0.0 | 0.2 |
| 155.8 | A | 0.3 | 0.9 | 2.1 | 0.0 | 1.0 | 0.0 |
| 156.8 | A | 0.0 | 0.1 | 0.0 | 0.2 | 0.1 | 0.0 |
| 157.6 | A | 0.4 | 0.1 | 0.2 | 0.1 | 0.0 | 0.1 |
| 159.7 | A | 0.4 | 0.0 | 0.0 | 0.0 | 0.3 | 0.0 |
| 161.0 | A | 0.1 | 2.3 | 0.3 | 0.2 | 0.9 | 0.0 |
| 163.6 | A | 1.2 | 0.7 | 0.4 | 0.7 | 0.2 | 0.0 |
| 164.1 | A | 0.1 | 0.2 | 1.7 | 0.0 | 0.1 | 0.0 |
| 164.6 | A | 0.1 | 2.7 | 0.5 | 0.1 | 0.2 | 0.6 |
| 166.2 | A | 0.5 | 2.4 | 1.1 | 0.2 | 0.1 | 0.0 |
| 167.6 | A | 4.9 | 1.7 | 0.5 | 0.8 | 0.0 | 0.3 |
| 169.4 | A | 0.4 | 0.2 | 0.4 | 0.1 | 0.1 | 0.2 |
| 170.2 | A | 0.4 | 1.9 | 0.0 | 0.7 | 0.1 | 3.6 |
| 171.3 | A | 0.5 | 0.2 | 0.1 | 0.1 | 4.0 | 0.0 |
| 173.8 | A | 0.0 | 1.3 | 0.2 | 0.3 | 0.0 | 0.5 |
| 176.9 | A | 8.9 | 0.5 | 0.3 | 0.5 | 0.0 | 0.3 |
| 177.7 | A | 0.0 | 0.2 | 0.1 | 0.0 | 0.0 | 0.0 |
| 179.7 | A | 0.2 | 0.4 | 0.1 | 0.5 | 0.1 | 0.0 |
| 180.4 | A | 0.0 | 0.4 | 0.3 | 0.0 | 0.0 | 0.5 |
| 181.8 | A | 0.1 | 0.7 | 0.2 | 0.5 | 0.1 | 0.0 |
| 184.2 | A | 0.1 | 0.2 | 0.0 | 0.6 | 0.1 | 0.1 |
| 185.0 | A | 0.0 | 0.0 | 0.0 | 0.3 | 0.6 | 0.1 |
| 186.2 | A | 0.4 | 0.9 | 0.4 | 0.0 | 0.5 | 0.1 |
| 186.7 | A | 1.0 | 0.0 | 0.2 | 0.3 | 0.1 | 0.0 |
| 187.6 | A | 0.0 | 0.0 | 0.0 | 0.2 | 0.6 | 0.0 |
| 190.7 | A | 1.6 | 1.3 | 2.6 | 0.0 | 0.0 | 0.0 |
| 191.5 | A | 0.1 | 0.0 | 0.0 | 0.0 | 0.1 | 0.1 |
| 193.4 | A | 1.8 | 0.1 | 0.6 | 0.1 | 0.9 | 0.0 |
| 195.2 | A | 0.4 | 0.3 | 0.6 | 0.1 | 0.5 | 0.1 |
| 196.4 | A | 1.2 | 0.2 | 0.7 | 0.1 | 0.9 | 0.1 |
| 197.1 | A | 0.0 | 0.1 | 0.0 | 0.3 | 0.0 | 0.0 |
| 199.3 | A | 0.1 | 1.0 | 0.2 | 0.2 | 0.0 | 0.6 |
| 201.3 | A | 0.3 | 0.0 | 0.5 | 0.1 | 0.0 | 0.3 |
| 202.1 | A | 0.1 | 1.6 | 0.3 | 0.2 | 0.0 | 0.3 |
| 204.3 | A | 1.5 | 0.0 | 0.3 | 0.5 | 0.2 | 0.4 |
| 205.6 | A | 0.3 | 0.1 | 0.0 | 0.0 | 0.7 | 0.1 |
| 207.4 | A | 0.4 | 0.0 | 0.0 | 0.4 | 0.0 | 1.4 |
| 207.9 | A | 0.2 | 0.0 | 0.6 | 0.1 | 0.4 | 0.0 |
| 210.8 | A | 1.8 | 0.0 | 0.1 | 0.2 | 0.1 | 0.2 |
| 211.9 | A | 1.0 | 0.0 | 0.1 | 0.0 | 0.2 | 0.1 |
| 212.6 | A | 2.4 | 1.9 | 1.2 | 0.2 | 0.3 | 0.7 |
| 213.5 | A | 0.3 | 0.7 | 0.2 | 0.1 | 0.1 | 0.0 |
| 215.3 | A | 0.8 | 0.3 | 0.1 | 0.4 | 0.1 | 0.2 |
| 217.2 | A | 1.3 | 0.0 | 0.1 | 0.0 | 1.4 | 0.5 |
| 218.9 | A | 0.0 | 1.6 | 0.3 | 0.7 | 0.2 | 0.0 |
| 220.4 | A | 2.2 | 0.7 | 0.0 | 0.0 | 0.0 | 0.0 |
| 221.1 | A | 0.2 | 0.1 | 0.4 | 0.0 | 0.1 | 0.0 |
| 222.2 | A | 0.1 | 0.2 | 0.0 | 0.1 | 0.0 | 0.0 |
| 225.3 | A | 0.4 | 0.0 | 1.2 | 0.0 | 0.0 | 0.0 |
| 225.9 | A | 1.5 | 0.5 | 0.0 | 0.7 | 0.3 | 0.3 |
| 227.5 | A | 0.6 | 0.1 | 0.0 | 1.2 | 0.1 | 0.2 |
| 229.0 | A | 0.2 | 0.8 | 0.5 | 0.1 | 0.2 | 0.0 |
| 231.4 | A | 0.0 | 0.1 | 2.0 | 0.1 | 0.2 | 0.3 |
| 231.8 | A | 2.5 | 0.1 | 0.6 | 0.0 | 1.4 | 0.1 |
| 233.1 | A | 0.1 | 0.0 | 0.4 | 1.0 | 0.0 | 0.0 |
| 235.8 | A | 0.0 | 1.2 | 0.0 | 0.0 | 0.7 | 0.0 |
| 236.5 | A | 1.7 | 2.1 | 5.0 | 1.6 | 0.0 | 0.3 |
| 242.2 | A | 0.7 | 1.9 | 1.5 | 0.1 | 2.5 | 0.1 |
| 243.1 | A | 1.9 | 5.3 | 2.6 | 1.5 | 2.9 | 0.6 |
| 245.9 | A | 1.4 | 0.2 | 2.2 | 0.1 | 0.0 | 0.0 |
| 249.7 | A | 0.4 | 0.1 | 5.4 | 0.3 | 0.0 | 1.0 |
| 266.2 | A | 0.0 | 0.2 | 0.2 | 0.4 | 0.4 | 0.3 |
| 272.5 | A | 0.0 | 0.7 | 0.3 | 0.2 | 0.1 | 0.0 |
| 273.9 | A | 1.6 | 0.3 | 2.5 | 0.0 | 1.2 | 0.0 |
| 277.5 | A | 0.1 | 1.0 | 0.0 | 0.0 | 0.3 | 0.6 |
| 285.7 | A | 0.3 | 0.1 | 1.9 | 0.1 | 0.6 | 0.3 |
| 286.8 | A | 0.5 | 0.4 | 0.1 | 0.9 | 0.0 | 0.2 |
| 294.1 | A | 0.1 | 0.3 | 0.1 | 0.6 | 2.2 | 0.5 |
| 305.2 | A | 0.1 | 0.5 | 0.1 | 0.7 | 1.7 | 0.0 |
| 313.9 | A | 0.5 | 0.7 | 0.0 | 0.1 | 0.5 | 0.0 |
| 319.6 | A | 0.0 | 0.0 | 0.5 | 0.0 | 0.1 | 0.4 |
| 325.3 | A | 0.1 | 0.0 | 0.0 | 0.0 | 0.0 | 0.0 |

The polar modes' values are for transverse waves, and a geometry that makes a longitudinal or an oblique wave would shift them.

The Raman tensors are static ones, which hold for a laser well below the crystal's electronic transitions. On its k-mesh, r²SCAN+rVV10 gives a gap of 2.32 eV and a smallest direct gap of 2.36 eV. The r²SCAN run for the field gives a gap of 2.36 eV on its own mesh. HSE06 gives 3.65 eV, on the mesh of its run in a field. The laser's 2.33 eV lies within the range of these gaps, so the light may be absorbed, and the scattering may be resonant or nearly so.

These gaps are only a guide to where absorption starts, since semilocal functionals tend to make gaps too small, a k-mesh can miss the band edges, and excitons are left out. The modes' frequencies and symmetries don't depend on the laser, but the strengths are those of scattering far from resonance, and a spectrum measured with this laser may have different ones.

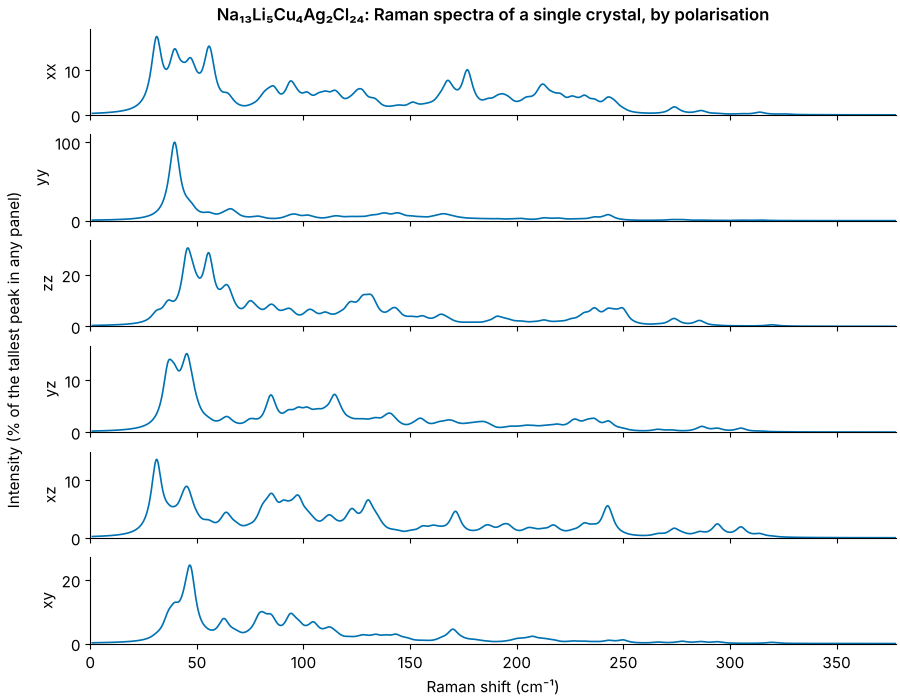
The Raman spectra of a single crystal of polymorph F3 of Na13Li5Cu4Ag2Cl24 at 532 nm and 300 K, with resonance left out. Each panel's two letters are the Cartesian axes along which the incoming and the scattered light are polarised, and each has its own scale. Lines are drawn 6 cm⁻¹ wide.
